# Inelastic neutron scattering: Mg5Sb4S2O9, polymorph S1

The nominal charges in Mg5Sb4S2O9 are Mg +2, Sb +3, S -2 and O -2.

The phonons here are calculated in the learned interatomic potential that was used for the structure search.

A neutron that creates a phonon loses that phonon's energy, so the scattering at each momentum transfer Q maps the spectrum. For one mode of angular frequency ω and eigenvector e, the strength is |Σ b·exp(−Q·U·Q/2)·(Q·e)/√m|²·(n + 1)·ħ/(2ω). Σ runs over the primitive cell's N atoms, b is the natural element's coherent scattering length in pymatgen's table, U the atom's mean square displacement, m its mass and n the mode's occupation. The dynamical matrix is taken at Q with the atoms' positions in its phases, so e already holds the phase factor through which the atoms interfere. S(Q, E) is the sum of the strengths in an energy bin, averaged over the directions of Q, and divided by N and by the bin's width. Modes under 0.1 THz are left out.

Polymorph S1's values are those of ordering S1 (P-1, 40 atoms) alone. It stands for 100% of the weight at 300 K, which is its own and that of any other orderings that weren't calculated and are assigned to it. It is periodic, so disorder among the sites isn't included.

## Polymorph S1

The phonons are the learned potential's, from a supercell of 2520 atoms. In each of 40 shells of Q, 0.25 1/Å thick, 100 vectors were drawn at random. The table gives S(Q, E) in thousandths of fm² per meV and atom, averaged over ranges of Q in 1/Å. Empty rows are skipped. Below the optical modes the scattering comes from few of the vectors, and is the least sure. Warming fills the low modes, but its thermal factor also weakens every one-phonon line, so the warm spectrum can lie under the cold one at high energies.

| Energy (meV) | 20 K, Q 0 to 2 | 20 K, Q 2 to 4 | 20 K, Q 4 to 6 | 20 K, Q 6 to 8 | 20 K, Q 8 to 10 | 300 K, Q 2 to 10 |
| --- | --- | --- | --- | --- | --- | --- |
| 0.0 to 2.5 | 0.2 | 4.7 | 7.2 | 18.3 | 33.0 | 112.1 |
| 2.5 to 5.1 | 1.6 | 18.6 | 35.1 | 81.1 | 114.9 | 257.7 |
| 5.1 to 7.6 | 1.5 | 19.0 | 44.2 | 89.1 | 136.7 | 214.4 |
| 7.6 to 10.1 | 1.5 | 19.4 | 42.3 | 90.7 | 125.8 | 158.1 |
| 10.1 to 12.6 | 1.2 | 16.0 | 35.2 | 78.5 | 100.8 | 107.9 |
| 12.6 to 15.2 | 1.5 | 14.8 | 35.4 | 71.7 | 96.3 | 85.5 |
| 15.2 to 17.7 | 1.2 | 12.1 | 29.3 | 57.6 | 75.6 | 60.6 |
| 17.7 to 20.2 | 1.2 | 11.2 | 25.1 | 50.9 | 69.3 | 47.5 |
| 20.2 to 22.8 | 1.2 | 11.5 | 25.2 | 55.5 | 73.5 | 48.5 |
| 22.8 to 25.3 | 1.2 | 11.7 | 28.7 | 60.3 | 77.7 | 49.1 |
| 25.3 to 27.8 | 0.9 | 10.4 | 24.4 | 50.3 | 67.2 | 40.5 |
| 27.8 to 30.3 | 1.2 | 12.6 | 30.6 | 58.0 | 81.2 | 46.4 |
| 30.3 to 32.9 | 1.2 | 12.8 | 31.0 | 57.3 | 84.7 | 44.9 |
| 32.9 to 35.4 | 1.2 | 10.4 | 26.2 | 52.1 | 70.8 | 37.7 |
| 35.4 to 37.9 | 1.1 | 9.7 | 23.7 | 44.6 | 62.7 | 32.7 |
| 37.9 to 40.5 | 1.1 | 9.5 | 23.8 | 44.5 | 60.5 | 31.7 |
| 40.5 to 43.0 | 1.2 | 9.8 | 23.4 | 43.8 | 62.7 | 30.9 |
| 43.0 to 45.5 | 1.2 | 9.6 | 22.7 | 44.5 | 63.6 | 30.2 |
| 45.5 to 48.0 | 1.0 | 6.9 | 16.7 | 31.2 | 46.4 | 21.2 |
| 48.0 to 50.6 | 1.0 | 7.2 | 18.3 | 31.8 | 48.0 | 22.0 |
| 50.6 to 53.1 | 1.3 | 7.7 | 19.5 | 36.2 | 54.8 | 24.6 |
| 53.1 to 55.6 | 1.4 | 7.4 | 21.9 | 34.0 | 55.8 | 24.5 |
| 55.6 to 58.2 | 1.4 | 7.0 | 20.3 | 33.4 | 52.7 | 23.0 |
| 58.2 to 60.7 | 1.0 | 5.1 | 15.9 | 24.0 | 40.3 | 17.2 |
| 60.7 to 63.2 | 0.7 | 3.6 | 10.1 | 16.6 | 25.6 | 10.9 |
| 63.2 to 65.8 | 0.8 | 3.6 | 10.0 | 15.2 | 26.2 | 10.6 |
| 65.8 to 68.3 | 0.8 | 4.0 | 11.5 | 18.3 | 32.5 | 12.5 |
| 68.3 to 70.8 | 0.6 | 3.4 | 9.7 | 16.3 | 26.6 | 10.4 |
| 70.8 to 73.3 | 0.2 | 1.5 | 4.0 | 7.2 | 10.6 | 4.3 |
| 73.3 to 75.9 | 0.2 | 1.8 | 5.3 | 8.8 | 14.4 | 5.6 |
| 75.9 to 78.4 | 0.5 | 3.4 | 9.1 | 15.3 | 23.0 | 9.7 |
| 78.4 to 80.9 | 0.3 | 2.0 | 5.3 | 9.0 | 14.0 | 5.7 |
| 80.9 to 83.5 | 0.4 | 2.5 | 6.7 | 10.1 | 17.2 | 6.7 |
| 83.5 to 86.0 | 0.5 | 2.3 | 6.7 | 11.5 | 16.5 | 6.9 |
| 86.0 to 88.5 | 1.0 | 4.5 | 12.0 | 20.6 | 31.4 | 12.7 |
| 88.5 to 91.0 | 0.4 | 1.8 | 5.0 | 8.6 | 14.0 | 5.4 |
| 91.0 to 93.6 | 0.4 | 2.0 | 6.0 | 9.8 | 15.6 | 6.0 |
| 93.6 to 96.1 | 0.7 | 2.6 | 7.1 | 12.2 | 20.2 | 7.5 |
| 96.1 to 98.6 | 0.0 | 0.1 | 0.1 | 0.3 | 0.5 | 0.2 |

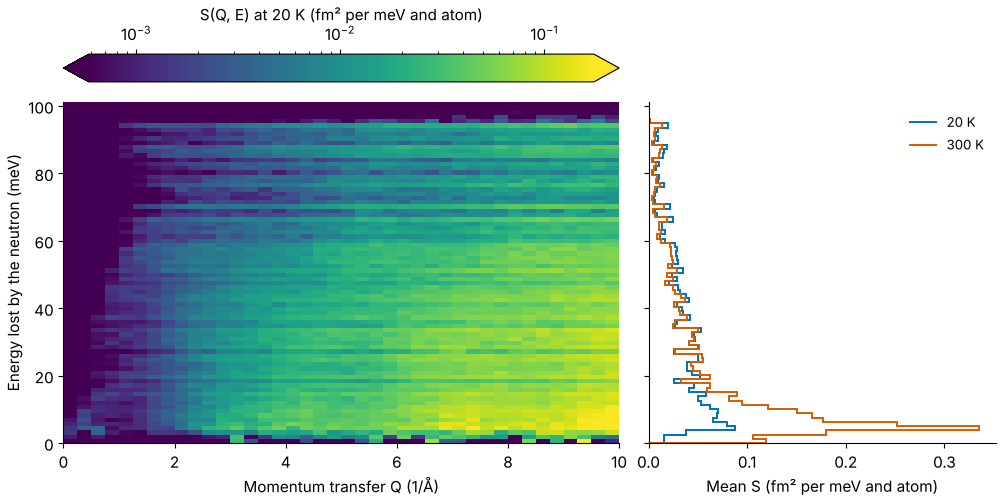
The coherent one-phonon scattering by a powder of S1 at 20 K (left, on a logarithmic scale), and its mean over Q from 2 to 10 1/Å at two temperatures (right). The speckle comes from sampling 100 vectors in each shell of Q.

These are the peaks of the mean spectrum at 20 K. A peak is a bin, 1.26 meV wide, that stands over three combined standard errors above the dip between it and any higher one. The search starts after the first bin that lies wholly above 0.1 THz, and at most the ten highest are listed.

| Energy (meV) | THz | S (fm² per meV and atom) | Standard error of S over ten batches of directions |
| --- | --- | --- | --- |
| 4.4 | 1.07 | 0.0872 | ±0.0036 |
| 14.5 | 3.52 | 0.0587 | ±0.0007 |
| 17.1 | 4.13 | 0.0460 | ±0.0009 |
| 19.6 | 4.74 | 0.0524 | ±0.0008 |
| 25.9 | 6.27 | 0.0505 | ±0.0019 |
| 28.5 | 6.88 | 0.0500 | ±0.0009 |
| 33.5 | 8.10 | 0.0530 | ±0.0015 |
| 37.3 | 9.02 | 0.0416 | ±0.0009 |
| 42.4 | 10.24 | 0.0414 | ±0.0007 |
| 51.2 | 12.38 | 0.0352 | ±0.0009 |

## Limits

As a test, six supercells were drawn from the harmonic phonons' own distribution of displacements, with zero-point motion. This is the rms force that the harmonic constants miss in them, as a share of the whole, at the first of 100, 300 and 600 K where it passes 40%. The test's supercell is smaller than the phonons', and has harmonic constants of its own. A large share need not shift an element's mean frequency much.

| T (K) | All atoms of S1 | O | Mg | S | Sb |
| --- | --- | --- | --- | --- | --- |
| 600 | 33% | 33% | 40% | 39% | 25% |

The bars cover the sampling alone. Incoherent scattering, absorption, scattering by several phonons and the modes' widths are left out, as is which Q and E an instrument can reach. For Mg in S1 40% of the rms force isn't harmonic at 600 K, so that element's motion is rough from there. No separate long-range electric term is added to the phonons, so the splitting of longitudinal from transverse optical modes is missing at Γ and rough near it.
